# The electronic properties of each polymorph of KTl2Zn12Ag6Au3F36

The nominal charges in KTl2Zn12Ag6Au3F36 are K +1, Tl +1, Zn +2, Ag +1, Au +1 and F -1. A search with a learned interatomic potential found its low states, of which a few were chosen to stand for the rest. The states were relaxed in DFT (VASP 6.6.1, r²SCAN+rVV10, PAW, a cutoff of 600 eV, no spin-orbit coupling and no U), keeping their symmetry. They were picked by the potential's energies, as the lowest states of the close polymorphs and of some unlike ones, with samples of the orderings, so some low states are left out. The relaxations used a coarser k-mesh than the final energies and bands. A structure is given by its space group, its conventional cell in Å and degrees, and one atom of each site, with its Wyckoff position and fractional coordinates. Wave vectors and meshes refer to the primitive cell that was calculated, which isn't always the one printed. An atom's neighbours are those within 1.2 times the distance of its nearest, with each distance scaled by the two atoms' covalent radii, and any within the sum of those radii.

The states, with their space group (at a looser tolerance than in the listed structures), their energy in meV per atom above the lowest in DFT and in the learned potential, their volume in Å³/atom, and their r²SCAN+rVV10 gap in eV:
F1-3 (an ordered state), P1: 0.0, +0.4, 12.87, 1.29 (3.81 in the hybrid)
F1-65 (an ordering of polymorph F1), P1: +2.1, +2.2, 12.92, 1.30 (3.84 in the hybrid)
F1-1 (one ordering of polymorph F1), P1: +4.7, 0.0, 13.26, 1.36 (3.88 in the hybrid)
F1-SQS (a special quasirandom structure of polymorph F1), P1: +5.8, +4.7, 13.06, 1.95 (4.65 in the hybrid)
F1-221 (an ordering of polymorph F1), P1: +7.1, +4.3, 13.22, 1.85 (4.52 in the hybrid)
F1-472 (an ordering of polymorph F1), P1: +9.6, +6.6, 13.32, 1.80 (4.45 in the hybrid)
F2-1 (one ordering of polymorph F2), Cm: +11.6, +9.8, 12.66, 1.98 (4.92 in the hybrid)
S396 (an ordered state), P1: +12.6, +12.1, 13.44, 1.55 (3.98 in the hybrid)
F2-128 (an ordering of polymorph F2), P-1: +13.3, +11.9, 12.66, 1.78 (4.75 in the hybrid)
S446 (an ordered state), P1: +14.0, +12.8, 12.65, 2.13 (4.91 in the hybrid)
F3-1 (one ordering of polymorph F3), P1: +14.3, +11.7, 13.19, 1.66 (4.20 in the hybrid)
F3-11 (an ordering of polymorph F3), P1: +15.0, +14.0, 13.25, 2.12 (4.72 in the hybrid)
F2-434 (an ordering of polymorph F2), P1: +15.7, +14.2, 12.65, 1.93 (4.83 in the hybrid)
F3-67 (an ordering of polymorph F3), P1: +16.7, +17.0, 13.18, 2.08 (4.68 in the hybrid)
F2-732 (an ordering of polymorph F2), P1: +16.7, +15.4, 12.65, 1.96 (4.88 in the hybrid), not fully relaxed
F3-209 (an ordering of polymorph F3), P1: +23.0, +21.9, 13.15, 1.74 (4.46 in the hybrid), not fully relaxed
S2683 (an ordered state), P1: +31.8, +30.0, 13.32, 1.21 (3.93 in the hybrid)
S2723 (an ordered state), P1: +41.6, +37.3, 13.86, 1.86 (4.30 in the hybrid)
The hybrid's share of exact exchange is 1/ε∞. For F1-1, F1-SQS, S396, S446, S2683, S2723, F1-221, F1-65, F1-472, F2-1, F2-434, F2-128, F2-732, F3-1, F3-67, F3-209 and F3-11 it was taken from another low structure's ε∞. Any other ordering takes its framework's.

The polymorphs in DFT, with the static energy of the lowest state calculated for each, in meV per atom above the lowest of all and then against the competing mixture:
F1-3: 0.0, +67.8
F1: +2.1, +69.8
F2: +11.6, +79.4
S396: +12.6, +80.4
S446: +14.0, +81.8
F3: +14.3, +82.1
S2683: +31.8, +99.5
S2723: +41.6, +109.3
In static DFT KTl2Zn12Ag6Au3F36 lies 67.8 meV/atom above KZnF3, ZnF2, TlAg2F5, AgAu3 and ZnAgF3, which are DFT's lowest mixture of the solids that the potential put in a mixture at any temperature. With the potential's free energies shifted by DFT, the lowest polymorph with DFT and its free energy above the products in meV per atom are F1-3 at +66.3 at 100 K, F1-3 at +64.5 at 300 K, F1-3 at +63.2 at 450 K, F1 at +61.1 at 600 K and F1 at +54.8 at 900 K. On that basis, at 100, 300, 450, 600 and 900 K KTl2Zn12Ag6Au3F36 is unstable, and would split into Au, KZnF3, Tl3AgF6, TlAg2F5, ZnAgF3 and ZnF2.

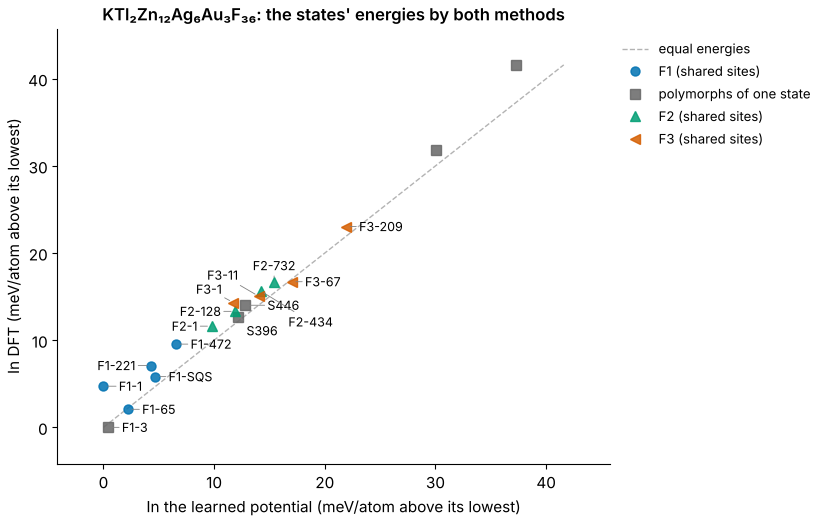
The static energies of the 18 states calculated in r²SCAN+rVV10 against the learned potential's, by polymorph. DFT puts F1-3 lowest, and the potential's lowest of these, F1-1, 4.7 meV/atom above it. After a common shift the two differ by 1.4 meV/atom, as a root mean square.

## Each polymorph's properties

Each polymorph has its own properties, averaged over its own orderings and no others. An ordering's share is the potential's, for all the orderings that it stands for, times the Boltzmann factor of what DFT changes in the energy of its cell. Where one ordering's DFT energy is rough, its polymorph keeps the potential's shares, and DFT moves no weight. An error of 1 meV per atom in a large cell is several kT, so DFT's shares can fall on one ordering by chance, and the average under the potential's own shares follows in brackets. The spread is that over the orderings. The polymorphs' properties are for static structures, with no thermal expansion and no shift of the gap by vibrations.

Polymorph F1-3, which is taken as one ordered structure:
volume: 12.87 Å³/atom
r²SCAN+rVV10 gap: 1.289 eV
r²SCAN+rVV10 direct gap: 1.740 eV
gap in the hybrid: 3.805 eV
mean inverse hole mass: 0.98 per electron mass
mean inverse electron mass: 0.95 per electron mass
framework's ε∞: 3.19

Polymorph F1 at 100 K: F1-65 100%. That is 1.0 effective orderings, and DFT moved 100% of the weight.
volume: 12.92 Å³/atom, spread 0.00 (13.26)
r²SCAN+rVV10 gap: 1.302 eV, spread 0.000 (1.355)
r²SCAN+rVV10 direct gap: 1.633 eV, spread 0.000 (1.914)
gap in the hybrid: 3.840 eV, spread 0.000 (3.877)
mean inverse hole mass: 0.98 per electron mass, spread 0.00 (1.06)
mean inverse electron mass: 0.76 per electron mass, spread 0.00 (1.34)

Polymorph F1 at 200 K: F1-65 100%. That is 1.0 effective orderings, and DFT moved 98% of the weight.
volume: 12.92 Å³/atom, spread 0.00 (13.26)
r²SCAN+rVV10 gap: 1.302 eV, spread 0.000 (1.354)
r²SCAN+rVV10 direct gap: 1.633 eV, spread 0.001 (1.909)
gap in the hybrid: 3.840 eV, spread 0.000 (3.877)
mean inverse hole mass: 0.98 per electron mass, spread 0.00 (1.06)
mean inverse electron mass: 0.76 per electron mass, spread 0.00 (1.33)

Polymorph F1 at 300 K: F1-65 100%. That is 1.0 effective orderings, and DFT moved 90% of the weight.
volume: 12.92 Å³/atom, spread 0.00 (13.23)
r²SCAN+rVV10 gap: 1.302 eV, spread 0.004 (1.352)
r²SCAN+rVV10 direct gap: 1.634 eV, spread 0.005 (1.887)
gap in the hybrid: 3.840 eV, spread 0.004 (3.876)
mean inverse hole mass: 0.98 per electron mass, spread 0.00 (1.05)
mean inverse electron mass: 0.76 per electron mass, spread 0.01 (1.28)

Polymorph F1 at 450 K: F1-65 100%. That is 1.0 effective orderings, and DFT moved 74% of the weight.
volume: 12.92 Å³/atom, spread 0.02 (13.17)
r²SCAN+rVV10 gap: 1.303 eV, spread 0.023 (1.361)
r²SCAN+rVV10 direct gap: 1.635 eV, spread 0.028 (1.857)
gap in the hybrid: 3.841 eV, spread 0.029 (3.893)
mean inverse hole mass: 0.98 per electron mass, spread 0.01 (1.03)
mean inverse electron mass: 0.76 per electron mass, spread 0.02 (1.18)

Polymorph F1 at 600 K: F1-65 98%, F1-221 1.1%. That is 1.0 effective orderings, and DFT moved 63% of the weight.
volume: 12.92 Å³/atom, spread 0.04 (13.14)
r²SCAN+rVV10 gap: 1.309 eV, spread 0.061 (1.402)
r²SCAN+rVV10 direct gap: 1.643 eV, spread 0.072 (1.862)
gap in the hybrid: 3.849 eV, spread 0.076 (3.949)
mean inverse hole mass: 0.98 per electron mass, spread 0.03 (0.98)
mean inverse electron mass: 0.76 per electron mass, spread 0.05 (1.09)

Polymorph F1 at 750 K: F1-65 95%, F1-221 3.5%, F1-1 1.1%. That is 1.1 effective orderings, and DFT moved 58% of the weight.
volume: 12.94 Å³/atom, spread 0.07 (13.13)
r²SCAN+rVV10 gap: 1.326 eV, spread 0.110 (1.460)
r²SCAN+rVV10 direct gap: 1.663 eV, spread 0.128 (1.897)
gap in the hybrid: 3.869 eV, spread 0.136 (4.026)
mean inverse hole mass: 0.97 per electron mass, spread 0.06 (0.93)
mean inverse electron mass: 0.78 per electron mass, spread 0.08 (1.04)

Polymorph F1 at 900 K: F1-65 89%, F1-221 7.1%, F1-472 2.8%, F1-1 1.6%. That is 1.3 effective orderings, and DFT moved 54% of the weight.
volume: 12.96 Å³/atom, spread 0.11 (13.14)
r²SCAN+rVV10 gap: 1.355 eV, spread 0.159 (1.519)
r²SCAN+rVV10 direct gap: 1.698 eV, spread 0.184 (1.942)
gap in the hybrid: 3.906 eV, spread 0.198 (4.102)
mean inverse hole mass: 0.95 per electron mass, spread 0.09 (0.89)
mean inverse electron mass: 0.79 per electron mass, spread 0.10 (1.01)

Polymorph F1 at 1050 K: F1-65 80%, F1-221 11%, F1-472 6.3%, F1-1 2.1%. That is 1.5 effective orderings, and DFT moved 49% of the weight.
volume: 12.98 Å³/atom, spread 0.14 (13.15)
r²SCAN+rVV10 gap: 1.396 eV, spread 0.201 (1.571)
r²SCAN+rVV10 direct gap: 1.746 eV, spread 0.232 (1.985)
gap in the hybrid: 3.956 eV, spread 0.250 (4.166)
mean inverse hole mass: 0.93 per electron mass, spread 0.12 (0.85)
mean inverse electron mass: 0.82 per electron mass, spread 0.12 (1.00)

Polymorph F1 at 1200 K: F1-65 71%, F1-221 15%, F1-472 11%, F1-1 2.4%. That is 1.8 effective orderings, and DFT moved 44% of the weight.
volume: 13.02 Å³/atom, spread 0.16 (13.17)
r²SCAN+rVV10 gap: 1.443 eV, spread 0.232 (1.612)
r²SCAN+rVV10 direct gap: 1.800 eV, spread 0.266 (2.022)
gap in the hybrid: 4.013 eV, spread 0.287 (4.218)
mean inverse hole mass: 0.90 per electron mass, spread 0.14 (0.82)
mean inverse electron mass: 0.84 per electron mass, spread 0.14 (1.00)

Polymorph F1 at 1500 K: F1-65 53%, F1-472 24%, F1-221 20%, F1-1 2.5%. That is 2.6 effective orderings, and DFT moved 32% of the weight.
volume: 13.08 Å³/atom, spread 0.18 (13.20)
r²SCAN+rVV10 gap: 1.534 eV, spread 0.259 (1.671)
r²SCAN+rVV10 direct gap: 1.905 eV, spread 0.294 (2.075)
gap in the hybrid: 4.125 eV, spread 0.319 (4.291)
mean inverse hole mass: 0.85 per electron mass, spread 0.16 (0.77)
mean inverse electron mass: 0.90 per electron mass, spread 0.16 (1.01)

Polymorph F1 at 1800 K: F1-65 39%, F1-472 37%, F1-221 22%, F1-1 2.3%. That is 3.0 effective orderings, and DFT moved 23% of the weight.
volume: 13.14 Å³/atom, spread 0.18 (13.22)
r²SCAN+rVV10 gap: 1.608 eV, spread 0.254 (1.708)
r²SCAN+rVV10 direct gap: 1.988 eV, spread 0.287 (2.110)
gap in the hybrid: 4.214 eV, spread 0.313 (4.335)
mean inverse hole mass: 0.80 per electron mass, spread 0.16 (0.74)
mean inverse electron mass: 0.94 per electron mass, spread 0.16 (1.02)

Polymorph F2 at 100 K: F2-1 98%, F2-128 2.1%. That is 1.0 effective orderings, and DFT moved 1.9% of the weight.
volume: 12.66 Å³/atom, spread 0.00 (12.66)
r²SCAN+rVV10 gap: 1.972 eV, spread 0.028 (1.976)
r²SCAN+rVV10 direct gap: 1.972 eV, spread 0.025 (1.976)
gap in the hybrid: 4.920 eV, spread 0.025 (4.924)
mean inverse hole mass: 0.05 per electron mass, spread 0.01 (0.05)
mean inverse electron mass: 0.99 per electron mass, spread 0.02 (0.99)

Polymorph F2 at 200 K: F2-1 76%, F2-128 24%. That is 1.6 effective orderings, and DFT moved 18% of the weight.
volume: 12.66 Å³/atom, spread 0.00 (12.66)
r²SCAN+rVV10 gap: 1.929 eV, spread 0.083 (1.964)
r²SCAN+rVV10 direct gap: 1.934 eV, spread 0.074 (1.965)
gap in the hybrid: 4.881 eV, spread 0.075 (4.913)
mean inverse hole mass: 0.07 per electron mass, spread 0.04 (0.06)
mean inverse electron mass: 0.95 per electron mass, spread 0.07 (0.98)

Polymorph F2 at 300 K: F2-1 52%, F2-128 45%, F2-434 2.2%. That is 2.1 effective orderings, and DFT moved 23% of the weight.
volume: 12.66 Å³/atom, spread 0.00 (12.66)
r²SCAN+rVV10 gap: 1.887 eV, spread 0.096 (1.930)
r²SCAN+rVV10 direct gap: 1.896 eV, spread 0.086 (1.935)
gap in the hybrid: 4.842 eV, spread 0.087 (4.881)
mean inverse hole mass: 0.09 per electron mass, spread 0.04 (0.07)
mean inverse electron mass: 0.91 per electron mass, spread 0.09 (0.95)

Polymorph F2 at 450 K: F2-128 55%, F2-1 28%, F2-434 13%, F2-732 3.6%. That is 2.5 effective orderings, and DFT moved 15% of the weight.
volume: 12.66 Å³/atom, spread 0.00 (12.66)
r²SCAN+rVV10 gap: 1.861 eV, spread 0.090 (1.886)
r²SCAN+rVV10 direct gap: 1.876 eV, spread 0.083 (1.897)
gap in the hybrid: 4.813 eV, spread 0.077 (4.836)
mean inverse hole mass: 0.10 per electron mass, spread 0.05 (0.09)
mean inverse electron mass: 0.91 per electron mass, spread 0.11 (0.93)

Polymorph F2 at 600 K: F2-128 48%, F2-434 25%, F2-1 15%, F2-732 12%. That is 3.0 effective orderings, and DFT moved 7.6% of the weight.
volume: 12.66 Å³/atom, spread 0.00 (12.66)
r²SCAN+rVV10 gap: 1.869 eV, spread 0.085 (1.878)
r²SCAN+rVV10 direct gap: 1.887 eV, spread 0.084 (1.894)
gap in the hybrid: 4.811 eV, spread 0.067 (4.821)
mean inverse hole mass: 0.10 per electron mass, spread 0.05 (0.09)
mean inverse electron mass: 0.94 per electron mass, spread 0.13 (0.95)

Polymorph F2 at 750 K: F2-128 38%, F2-434 31%, F2-732 22%, F2-1 8.5%. That is 3.4 effective orderings, and DFT moved 4.3% of the weight.
volume: 12.65 Å³/atom, spread 0.00 (12.65)
r²SCAN+rVV10 gap: 1.884 eV, spread 0.081 (1.887)
r²SCAN+rVV10 direct gap: 1.905 eV, spread 0.085 (1.907)
gap in the hybrid: 4.818 eV, spread 0.060 (4.822)
mean inverse hole mass: 0.10 per electron mass, spread 0.05 (0.09)
mean inverse electron mass: 0.98 per electron mass, spread 0.13 (0.98)

Polymorph F2 at 900 K: F2-434 33%, F2-732 31%, F2-128 30%, F2-1 5.4%. That is 3.3 effective orderings, and DFT moved 3.2% of the weight.
volume: 12.65 Å³/atom, spread 0.00 (12.65)
r²SCAN+rVV10 gap: 1.897 eV, spread 0.077 (1.897)
r²SCAN+rVV10 direct gap: 1.921 eV, spread 0.084 (1.921)
gap in the hybrid: 4.826 eV, spread 0.056 (4.827)
mean inverse hole mass: 0.10 per electron mass, spread 0.05 (0.10)
mean inverse electron mass: 1.00 per electron mass, spread 0.12 (1.00)

Polymorph F2 at 1050 K: F2-732 39%, F2-434 34%, F2-128 24%, F2-1 3.7%. That is 3.1 effective orderings, and DFT moved 2.6% of the weight.
volume: 12.65 Å³/atom, spread 0.00 (12.65)
r²SCAN+rVV10 gap: 1.906 eV, spread 0.072 (1.906)
r²SCAN+rVV10 direct gap: 1.934 eV, spread 0.082 (1.933)
gap in the hybrid: 4.832 eV, spread 0.053 (4.832)
mean inverse hole mass: 0.10 per electron mass, spread 0.05 (0.10)
mean inverse electron mass: 1.02 per electron mass, spread 0.12 (1.02)

Polymorph F2 at 1200 K: F2-732 44%, F2-434 33%, F2-128 20%, F2-1 2.8%. That is 2.9 effective orderings, and DFT moved 2.3% of the weight.
volume: 12.65 Å³/atom, spread 0.00 (12.65)
r²SCAN+rVV10 gap: 1.914 eV, spread 0.069 (1.913)
r²SCAN+rVV10 direct gap: 1.943 eV, spread 0.079 (1.942)
gap in the hybrid: 4.837 eV, spread 0.050 (4.837)
mean inverse hole mass: 0.10 per electron mass, spread 0.05 (0.10)
mean inverse electron mass: 1.03 per electron mass, spread 0.11 (1.03)

Polymorph F2 at 1500 K: F2-732 52%, F2-434 31%, F2-128 15%, F2-1 1.7%. That is 2.5 effective orderings, and DFT moved 1.8% of the weight.
volume: 12.65 Å³/atom, spread 0.00 (12.65)
r²SCAN+rVV10 gap: 1.923 eV, spread 0.062 (1.923)
r²SCAN+rVV10 direct gap: 1.956 eV, spread 0.074 (1.954)
gap in the hybrid: 4.844 eV, spread 0.046 (4.843)
mean inverse hole mass: 0.11 per electron mass, spread 0.05 (0.10)
mean inverse electron mass: 1.04 per electron mass, spread 0.10 (1.04)

Polymorph F2 at 1800 K: F2-732 58%, F2-434 29%, F2-128 12%, F2-1 1.2%. That is 2.3 effective orderings, and DFT moved 1.5% of the weight.
volume: 12.65 Å³/atom, spread 0.00 (12.65)
r²SCAN+rVV10 gap: 1.929 eV, spread 0.058 (1.929)
r²SCAN+rVV10 direct gap: 1.964 eV, spread 0.070 (1.963)
gap in the hybrid: 4.848 eV, spread 0.043 (4.848)
mean inverse hole mass: 0.11 per electron mass, spread 0.05 (0.11)
mean inverse electron mass: 1.05 per electron mass, spread 0.09 (1.05)

Polymorph S396, which is taken as one ordered structure:
volume: 13.44 Å³/atom
r²SCAN+rVV10 gap: 1.554 eV
r²SCAN+rVV10 direct gap: 1.877 eV
gap in the hybrid: 3.982 eV
mean inverse hole mass: 0.85 per electron mass
mean inverse electron mass: 1.38 per electron mass

Polymorph S446, which is taken as one ordered structure:
volume: 12.65 Å³/atom
r²SCAN+rVV10 gap: 2.127 eV
r²SCAN+rVV10 direct gap: 2.127 eV
gap in the hybrid: 4.907 eV
mean inverse hole mass: 0.43 per electron mass
mean inverse electron mass: 1.00 per electron mass

Polymorph F3 at 100 K: F3-11 81%, F3-1 19%. That is 1.4 effective orderings, and DFT moved 81% of the weight.
volume: 13.24 Å³/atom, spread 0.02 (13.19)
r²SCAN+rVV10 gap: 2.036 eV, spread 0.179 (1.661)
r²SCAN+rVV10 direct gap: 2.116 eV, spread 0.137 (1.829)
gap in the hybrid: 4.623 eV, spread 0.203 (4.196)
mean inverse hole mass: 0.58 per electron mass, spread 0.18 (0.96)
mean inverse electron mass: 0.61 per electron mass, spread 0.00 (0.61)

Polymorph F3 at 200 K: F3-11 65%, F3-1 32%, F3-67 2.6%. That is 1.9 effective orderings, and DFT moved 67% of the weight.
volume: 13.23 Å³/atom, spread 0.03 (13.19)
r²SCAN+rVV10 gap: 1.973 eV, spread 0.214 (1.665)
r²SCAN+rVV10 direct gap: 2.069 eV, spread 0.165 (1.832)
gap in the hybrid: 4.551 eV, spread 0.244 (4.200)
mean inverse hole mass: 0.64 per electron mass, spread 0.22 (0.95)
mean inverse electron mass: 0.61 per electron mass, spread 0.03 (0.61)

Polymorph F3 at 300 K: F3-11 56%, F3-1 33%, F3-67 11%. That is 2.3 effective orderings, and DFT moved 63% of the weight.
volume: 13.23 Å³/atom, spread 0.03 (13.19)
r²SCAN+rVV10 gap: 1.966 eV, spread 0.213 (1.681)
r²SCAN+rVV10 direct gap: 2.068 eV, spread 0.166 (1.844)
gap in the hybrid: 4.544 eV, spread 0.243 (4.218)
mean inverse hole mass: 0.64 per electron mass, spread 0.22 (0.94)
mean inverse electron mass: 0.59 per electron mass, spread 0.05 (0.61)

Polymorph F3 at 450 K: F3-11 45%, F3-67 28%, F3-1 26%. That is 2.8 effective orderings, and DFT moved 60% of the weight.
volume: 13.22 Å³/atom, spread 0.03 (13.20)
r²SCAN+rVV10 gap: 1.988 eV, spread 0.196 (1.726)
r²SCAN+rVV10 direct gap: 2.092 eV, spread 0.157 (1.879)
gap in the hybrid: 4.571 eV, spread 0.224 (4.269)
mean inverse hole mass: 0.61 per electron mass, spread 0.20 (0.89)
mean inverse electron mass: 0.57 per electron mass, spread 0.07 (0.61)

Polymorph F3 at 600 K: F3-67 43%, F3-11 37%, F3-1 20%. That is 2.8 effective orderings, and DFT moved 53% of the weight.
volume: 13.21 Å³/atom, spread 0.03 (13.21)
r²SCAN+rVV10 gap: 2.010 eV, spread 0.175 (1.785)
r²SCAN+rVV10 direct gap: 2.116 eV, spread 0.142 (1.927)
gap in the hybrid: 4.598 eV, spread 0.200 (4.338)
mean inverse hole mass: 0.58 per electron mass, spread 0.19 (0.83)
mean inverse electron mass: 0.55 per electron mass, spread 0.09 (0.60)

Polymorph F3 at 750 K: F3-67 52%, F3-11 31%, F3-1 15%, F3-209 1.7%. That is 2.5 effective orderings, and DFT moved 42% of the weight.
volume: 13.21 Å³/atom, spread 0.03 (13.21)
r²SCAN+rVV10 gap: 2.022 eV, spread 0.160 (1.845)
r²SCAN+rVV10 direct gap: 2.131 eV, spread 0.129 (1.978)
gap in the hybrid: 4.614 eV, spread 0.180 (4.409)
mean inverse hole mass: 0.56 per electron mass, spread 0.17 (0.76)
mean inverse electron mass: 0.54 per electron mass, spread 0.11 (0.60)

Polymorph F3 at 900 K: F3-67 57%, F3-11 26%, F3-1 12%, F3-209 4.7%. That is 2.4 effective orderings, and DFT moved 35% of the weight.
volume: 13.20 Å³/atom, spread 0.03 (13.21)
r²SCAN+rVV10 gap: 2.023 eV, spread 0.153 (1.890)
r²SCAN+rVV10 direct gap: 2.138 eV, spread 0.119 (2.022)
gap in the hybrid: 4.622 eV, spread 0.164 (4.468)
mean inverse hole mass: 0.55 per electron mass, spread 0.15 (0.70)
mean inverse electron mass: 0.54 per electron mass, spread 0.14 (0.60)

Polymorph F3 at 1050 K: F3-67 59%, F3-11 22%, F3-209 10%, F3-1 9.3%. That is 2.4 effective orderings, and DFT moved 30% of the weight.
volume: 13.20 Å³/atom, spread 0.03 (13.20)
r²SCAN+rVV10 gap: 2.015 eV, spread 0.155 (1.914)
r²SCAN+rVV10 direct gap: 2.138 eV, spread 0.112 (2.052)
gap in the hybrid: 4.621 eV, spread 0.152 (4.509)
mean inverse hole mass: 0.54 per electron mass, spread 0.14 (0.65)
mean inverse electron mass: 0.56 per electron mass, spread 0.18 (0.62)

Polymorph F3 at 1200 K: F3-67 58%, F3-11 18%, F3-209 16%, F3-1 7.5%. That is 2.5 effective orderings, and DFT moved 25% of the weight.
volume: 13.19 Å³/atom, spread 0.03 (13.20)
r²SCAN+rVV10 gap: 1.998 eV, spread 0.161 (1.918)
r²SCAN+rVV10 direct gap: 2.134 eV, spread 0.108 (2.068)
gap in the hybrid: 4.614 eV, spread 0.145 (4.531)
mean inverse hole mass: 0.54 per electron mass, spread 0.12 (0.62)
mean inverse electron mass: 0.59 per electron mass, spread 0.22 (0.66)

Polymorph F3 at 1500 K: F3-67 50%, F3-209 33%, F3-11 13%, F3-1 4.8%. That is 2.7 effective orderings, and DFT moved 18% of the weight.
volume: 13.18 Å³/atom, spread 0.03 (13.18)
r²SCAN+rVV10 gap: 1.951 eV, spread 0.175 (1.894)
r²SCAN+rVV10 direct gap: 2.115 eV, spread 0.104 (2.074)
gap in the hybrid: 4.590 eV, spread 0.136 (4.539)
mean inverse hole mass: 0.54 per electron mass, spread 0.10 (0.58)
mean inverse electron mass: 0.68 per electron mass, spread 0.27 (0.75)

Polymorph F3 at 1800 K: F3-209 49%, F3-67 40%, F3-11 8.6%, F3-1 3.1%. That is 2.5 effective orderings, and DFT moved 13% of the weight.
volume: 13.18 Å³/atom, spread 0.03 (13.17)
r²SCAN+rVV10 gap: 1.902 eV, spread 0.177 (1.860)
r²SCAN+rVV10 direct gap: 2.093 eV, spread 0.099 (2.066)
gap in the hybrid: 4.563 eV, spread 0.127 (4.529)
mean inverse hole mass: 0.55 per electron mass, spread 0.09 (0.57)
mean inverse electron mass: 0.77 per electron mass, spread 0.29 (0.83)

Polymorph S2683, which is taken as one ordered structure:
volume: 13.32 Å³/atom
r²SCAN+rVV10 gap: 1.206 eV
r²SCAN+rVV10 direct gap: 1.222 eV
gap in the hybrid: 3.933 eV
mean inverse hole mass: 0.03 per electron mass
mean inverse electron mass: 0.54 per electron mass

Polymorph S2723, which is taken as one ordered structure:
volume: 13.86 Å³/atom
r²SCAN+rVV10 gap: 1.859 eV
r²SCAN+rVV10 direct gap: 1.892 eV
gap in the hybrid: 4.298 eV
mean inverse hole mass: 0.12 per electron mass
mean inverse electron mass: 0.75 per electron mass

The average r²SCAN+rVV10 gap of polymorph F1 at 900 K, as each ordering's share times its value:
F1-65: 0.8851 × 1.302 = 1.1524
F1-221: 0.0707 × 1.848 = 0.1307
F1-472: 0.0280 × 1.803 = 0.0506
F1-1: 0.0162 × 1.355 = 0.0219
The sum is 1.3556 over shares of 1.0000, which gives 1.356 eV.

The average r²SCAN+rVV10 gap of polymorph F2 at 300 K, as each ordering's share times its value:
F2-1: 0.5226 × 1.976 = 1.0327
F2-128: 0.4540 × 1.782 = 0.8088
F2-434: 0.0215 × 1.926 = 0.0414
F2-732: 0.0018 × 1.961 = 0.0036
The sum is 1.8865 over shares of 0.9999, which gives 1.887 eV.

The average r²SCAN+rVV10 gap of polymorph F2 at 900 K, as each ordering's share times its value:
F2-434: 0.3343 × 1.926 = 0.6440
F2-732: 0.3132 × 1.961 = 0.6142
F2-128: 0.2985 × 1.782 = 0.5318
F2-1: 0.0541 × 1.976 = 0.1070
The sum is 1.8969 over shares of 1.0001, which gives 1.897 eV.

The average r²SCAN+rVV10 gap of polymorph F3 at 300 K, as each ordering's share times its value:
F3-11: 0.5593 × 2.122 = 1.1867
F3-1: 0.3269 × 1.661 = 0.5430
F3-67: 0.1138 × 2.076 = 0.2363
The sum is 1.9660 over shares of 1.0000, which gives 1.966 eV.

The average r²SCAN+rVV10 gap of polymorph F3 at 900 K, as each ordering's share times its value:
F3-67: 0.5747 × 2.076 = 1.1932
F3-11: 0.2604 × 2.122 = 0.5525
F3-1: 0.1178 × 1.661 = 0.1957
F3-209: 0.0470 × 1.737 = 0.0817
The sum is 2.0231 over shares of 0.9999, which gives 2.023 eV.

The mean density of states of polymorph F1 at 300 K, per eV and atom, every 0.2 eV from -8 eV, with each ordering's valence top or Fermi level at 0:
0.17 0.38 0.68 0.63 1.00 1.46 1.55 1.00 1.07 0.86 1.01 1.44 1.60 1.25 1.18 1.15 1.35 1.62 1.52 1.42 1.24 0.93 0.52 0.64 0.76 1.09 1.00 0.52 0.83 1.39 1.29 1.22 0.98 0.51 0.20 0.09 0.03 0.02 0.03 0.04 0.04 0.00 0.00 0.00 0.00 0.00 0.01 0.03 0.06 0.04 0.07 0.10 0.10 0.06 0.09 0.13 0.16 0.14 0.07 0.13 0.15 0.16 0.14 0.12 0.13 0.18 0.20 0.19 0.21 0.17 0.24 0.23 0.22 0.21 0.26 0.24 0.26 0.23 0.25 0.23 0.24 0.29 0.27 0.19 0.24 0.27 0.26 0.27 0.29 0.29 0.28 0.28 0.34 0.36 0.33 0.38

The mean density of states of polymorph F1 at 900 K, per eV and atom, every 0.2 eV from -8 eV, with each ordering's valence top or Fermi level at 0:
0.15 0.34 0.62 0.60 0.93 1.36 1.45 1.01 1.10 0.93 1.02 1.40 1.54 1.24 1.21 1.19 1.33 1.58 1.49 1.41 1.26 0.99 0.64 0.70 0.77 1.04 0.97 0.56 0.85 1.35 1.25 1.20 1.02 0.57 0.26 0.14 0.08 0.04 0.04 0.05 0.04 0.00 0.00 0.00 0.00 0.00 0.01 0.03 0.06 0.04 0.07 0.09 0.10 0.07 0.09 0.13 0.15 0.14 0.08 0.13 0.15 0.16 0.14 0.12 0.13 0.18 0.20 0.19 0.21 0.17 0.23 0.22 0.22 0.22 0.26 0.24 0.25 0.23 0.25 0.23 0.24 0.29 0.26 0.19 0.25 0.27 0.26 0.28 0.29 0.29 0.28 0.28 0.33 0.35 0.33 0.38

The mean density of states of polymorph F2 at 300 K, per eV and atom, every 0.2 eV from -8 eV, with each ordering's valence top or Fermi level at 0:
0.00 0.00 0.05 0.23 0.52 0.65 0.88 1.03 0.93 1.28 1.22 1.18 1.20 1.06 0.95 1.01 0.96 0.90 1.17 1.53 1.67 1.75 2.06 1.90 1.12 0.56 0.39 0.36 0.35 0.37 0.35 0.26 0.50 1.45 2.27 1.56 0.65 0.73 0.36 0.24 0.17 0.01 0.00 0.00 0.00 0.00 0.00 0.00 0.00 0.01 0.02 0.05 0.06 0.04 0.08 0.15 0.08 0.03 0.07 0.12 0.10 0.09 0.10 0.16 0.15 0.12 0.14 0.16 0.17 0.19 0.22 0.23 0.28 0.31 0.22 0.24 0.14 0.21 0.26 0.17 0.19 0.27 0.28 0.25 0.29 0.32 0.31 0.30 0.27 0.25 0.27 0.28 0.23 0.24 0.30 0.36 0.36 0.36 0.32 0.27 0.25

The mean density of states of polymorph F2 at 900 K, per eV and atom, every 0.2 eV from -8 eV, with each ordering's valence top or Fermi level at 0:
0.00 0.00 0.03 0.15 0.39 0.60 0.79 0.98 0.97 1.11 1.21 1.20 1.17 1.11 1.01 0.96 1.01 0.97 1.04 1.30 1.51 1.73 1.98 1.99 1.47 0.84 0.47 0.38 0.36 0.37 0.37 0.30 0.42 1.13 1.98 1.79 1.04 0.79 0.40 0.30 0.19 0.01 0.00 0.00 0.00 0.00 0.00 0.00 0.00 0.01 0.02 0.04 0.06 0.05 0.06 0.10 0.07 0.08 0.10 0.12 0.08 0.07 0.09 0.15 0.14 0.12 0.15 0.16 0.19 0.20 0.19 0.22 0.27 0.28 0.24 0.23 0.20 0.18 0.21 0.19 0.18 0.25 0.27 0.25 0.29 0.30 0.30 0.31 0.28 0.25 0.25 0.25 0.26 0.28 0.31 0.35 0.36 0.33 0.30 0.29 0.28

The mean density of states of polymorph F3 at 300 K, per eV and atom, every 0.2 eV from -8 eV, with each ordering's valence top or Fermi level at 0:
0.02 0.08 0.24 0.43 0.51 0.77 0.91 1.06 1.20 1.25 1.13 1.17 1.21 1.19 1.29 1.32 1.35 1.32 1.35 1.44 1.36 1.28 1.16 1.12 0.96 0.80 0.71 0.79 0.81 0.78 0.86 1.03 1.09 1.09 0.79 0.59 0.51 0.37 0.23 0.19 0.08 0.00 0.00 0.00 0.00 0.00 0.00 0.00 0.01 0.02 0.04 0.07 0.08 0.10 0.10 0.10 0.09 0.11 0.13 0.14 0.12 0.13 0.14 0.13 0.12 0.13 0.15 0.17 0.19 0.19 0.22 0.23 0.22 0.24 0.25 0.28 0.27 0.24 0.24 0.21 0.22 0.25 0.18 0.22 0.24 0.25 0.27 0.29 0.28 0.28 0.28 0.30 0.30 0.31 0.34 0.37 0.35

The mean density of states of polymorph F3 at 900 K, per eV and atom, every 0.2 eV from -8 eV, with each ordering's valence top or Fermi level at 0:
0.01 0.03 0.13 0.35 0.46 0.64 0.76 1.04 1.24 1.32 1.17 1.09 1.11 1.12 1.30 1.33 1.27 1.32 1.35 1.47 1.36 1.35 1.27 1.24 1.06 0.79 0.72 0.77 0.85 0.85 0.79 1.00 1.08 1.18 0.96 0.60 0.50 0.43 0.26 0.15 0.07 0.00 0.00 0.00 0.00 0.00 0.00 0.00 0.00 0.01 0.03 0.08 0.08 0.10 0.09 0.09 0.07 0.11 0.14 0.14 0.11 0.13 0.14 0.14 0.12 0.11 0.14 0.17 0.19 0.21 0.20 0.21 0.22 0.21 0.25 0.28 0.27 0.25 0.25 0.24 0.24 0.24 0.17 0.20 0.24 0.24 0.27 0.29 0.29 0.28 0.29 0.30 0.28 0.31 0.33 0.34 0.35

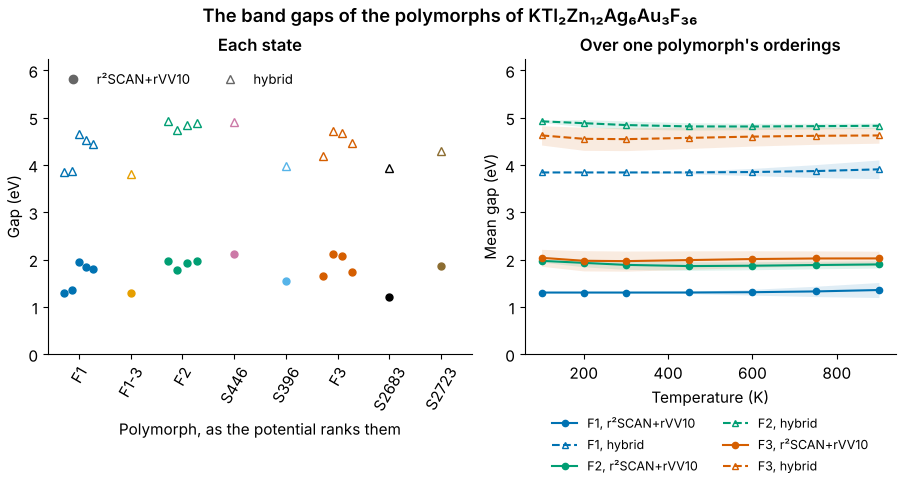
Left, the gaps of each polymorph's states that have DFT, with the hybrid's as triangles; in r²SCAN+rVV10 F1 has 1.30 to 1.95 eV, counting the cell that began quasirandom. Right, each polymorph with shared sites averaged over its own static orderings alone, with their spread shaded. In r²SCAN+rVV10 F1 has 1.30 eV at 300 K and 1.36 at 900 K; F2 has 1.89 eV at 300 K and 1.90 at 900 K; F3 has 1.97 eV at 300 K and 2.02 at 900 K.

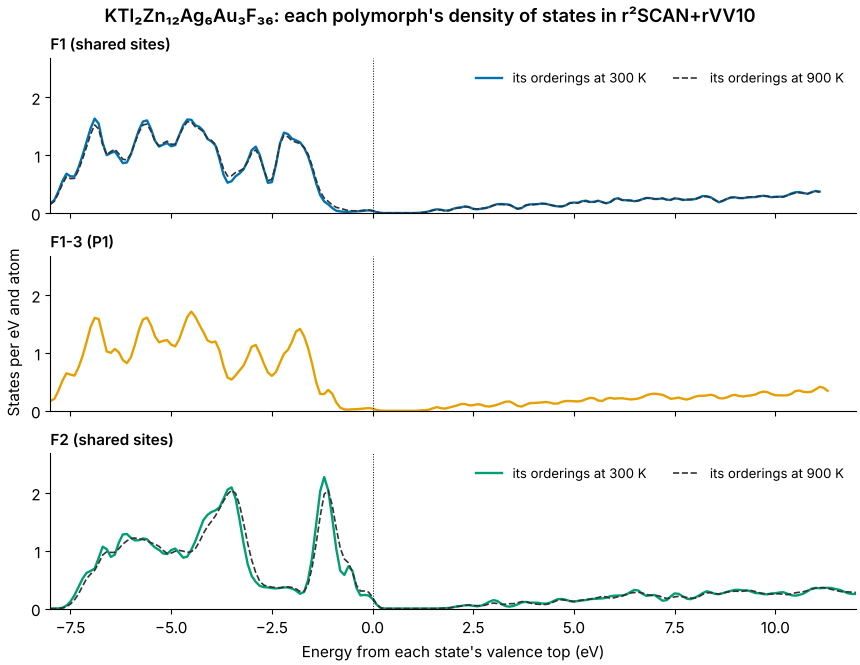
The density of states of F1, F1-3 and F2, the lowest 3 polymorphs in the potential at 300 K that have DFT. F1 and F2 are each averaged over its own static orderings, as weighted at 300 and 900 K. Each state's valence top is put at 0, and each is smeared by 0.1 eV.
